# X-ray absorption at the K edges: Li20Zr2Ti, polymorph F1

Li20Zr2Ti is treated as an alloy, with no charges.

At a K edge an X-ray lifts a 1s electron into the empty states that have p character at the same atom. The edge's place follows the atom's charge, and its shape the neighbours' arrangement, so it is a fingerprint of the site that needs no long-range order. An electron-loss spectrum at small angles has the same shape.

The hole pulls those states down, so it is put in. For each absorbing site a supercell is converged in r²SCAN at a cutoff of 450 eV, with the atoms held and one electron taken from that atom's 1s shell. With that density held, many more bands are found on a mesh at least as fine, and VASP sums the dipole transitions into the imaginary permittivity ε₂. It prints that multiplied by the factor CH_AMPLIFICATION, and the cross-section is σ = ωε₂V/c, with V the supercell's volume.

A transition's energy is the cost of making the hole, plus the empty level's own energy, which in a metal is counted from the Fermi level. That holds a constant of the absorber's PAW file, so only differences between crystals have meaning. The absorbing atom can have a fuller PAW file than the others, with its hole or without, so one supercell's energy and count of electrons can differ from one absorbing element to the next. The holes are made on sites that are picked to differ in the ground state's core levels and in neighbours, and each stands for the sites that are most like it in both. Quadrupole transitions, spin–orbit coupling, vibrations, multiplets and the hole's lifetime are left out.

Ordering of polymorph F1: F1-1, P1, 23 atoms, standing for orderings with 100% of the polymorph's weight at 300 K. Taken as metals: Li20Zr2Ti, Li, Zr, Ti. Within 0.1 Å F1-1 has the symmetry Fmm2, so small splittings between sites which that makes alike may be left over from the relaxation.

For reference, Li, Zr and Ti are relaxed in the same way and put through the same calculation. They made up the lowest mixture of competing phases at 0 K in the learned potential of the structure search. DFT may favour another mixture, so a sample that split could hold other phases, with other spectra.

## Li20Zr2Ti, polymorph F1, ordering F1-1

Within 0.02 Å its space group is P1, and its cell of 23 atoms has these vectors in Å, which fix x, y and z: a₁ = (3.0816, 0.0007, -0.0018); a₂ = (0.0117, 3.0819, -0.0009); a₃ = (1.4902, 1.4772, 50.2133). Each atom's number in VASP's tables for this cell (a supercell has its own), its site and its fractional coordinates are:

```
  1 Li1   0.02687 0.62713 0.96030
  2 Li2   0.71805 0.31583 0.57115
  3 Li3   0.67992 0.27676 0.65756
  4 Li4   0.28224 0.89074 0.44110
  5 Li5   0.54121 0.15041 0.91875
  6 Li6   0.94300 0.54321 0.13862
  7 Li7   0.20295 0.80274 0.61428
  8 Li8   0.80347 0.40767 0.39776
  9 Li9   0.10686 0.70938 0.78812
 10 Li10  0.36323 0.95599 0.26833
 11 Li11  0.75037 0.36923 0.48450
 12 Li12  0.22675 0.83996 0.52799
 13 Li13  0.15443 0.75022 0.70156
 14 Li14  0.63304 0.22801 0.74503
 15 Li15  0.32302 0.92497 0.35470
 16 Li16  0.83805 0.43758 0.31182
 17 Li17  0.57621 0.18739 0.83173
 18 Li18  0.05404 0.66515 0.87583
 19 Li19  0.41380 0.01785 0.18084
 20 Li20  0.88756 0.48648 0.22426
 21 Ti1   0.98453 0.58459 0.04943
 22 Zr1   0.50309 0.10330 0.00932
 23 Zr2   0.46612 0.06621 0.08955
```

| Site | Atoms in the cell | Neighbours (within 1.2 times either atom's nearest, as they are or scaled by covalent radii, with no atom but hydrogen between; a cation among anions lists only those) |
| --- | --- | --- |
| Li1 | 1 | 8 Li at 3.00–3.08 Å; 4 Zr at 3.28–3.29 Å |
| Li2 | 1 | 12 Li at 3.05–3.10 Å |
| Li3 | 1 | 12 Li at 3.07–3.12 Å |
| Li4 | 1 | 12 Li at 3.06–3.10 Å |
| Li5 | 1 | 12 Li at 3.00–3.09 Å |
| Li6 | 1 | 8 Li at 3.02–3.08 Å; 4 Zr at 3.29–3.29 Å |
| Li7 | 1 | 12 Li at 3.06–3.10 Å |
| Li8 | 1 | 12 Li at 3.06–3.09 Å |
| Li9 | 1 | 12 Li at 3.06–3.11 Å |
| Li10 | 1 | 12 Li at 3.07–3.13 Å |
| Li11 | 1 | 12 Li at 3.06–3.11 Å |
| Li12 | 1 | 12 Li at 3.05–3.11 Å |
| Li13 | 1 | 12 Li at 3.08–3.12 Å |
| Li14 | 1 | 12 Li at 3.06–3.09 Å |
| Li15 | 1 | 12 Li at 3.05–3.09 Å |
| Li16 | 1 | 12 Li at 3.05–3.09 Å |
| Li17 | 1 | 12 Li at 3.07–3.11 Å |
| Li18 | 1 | 12 Li at 3.05–3.11 Å |
| Li19 | 1 | 12 Li at 3.02–3.11 Å |
| Li20 | 1 | 12 Li at 3.06–3.13 Å |
| Ti1 | 1 | 8 Zr at 2.96–2.97 Å; 4 Ti at 3.08 Å |
| Zr1 | 1 | 4 Ti at 2.96–2.97 Å; 4 Zr at 3.08 Å; 4 Li at 3.28–3.29 Å |
| Zr2 | 1 | 4 Ti at 2.96–2.97 Å; 4 Zr at 3.08 Å; 4 Li at 3.29–3.29 Å |

Its holes are made in a supercell of 184 atoms, in which a hole's images lie at least 8.7 Å away. It has no gap, so the electron stays in the cell, at the Fermi level.

A hole in Li1's 1s shell, on a 4×4×1 mesh. The settings with the hole are below, and then the last cycles without it and with it.

```
ENCUT = 450
LREAL = Auto
NBANDS = 299
ISMEAR = 0
SIGMA = 0.1
METAGGA = R2SCAN
ICORELEVEL = 2
CLNT = 1
CLN = 1
CLL = 0
CLZ = 1
NELECT = 433.0

       N       E                     dE             d eps       ncg     rms          rms(c)
DAV:  44    -0.838690621841E+03    0.81988E-03   -0.66536E-04  5580   0.318E-02    0.141E-01
DAV:  45    -0.838690470356E+03    0.15148E-03   -0.17524E-04  4560   0.229E-02
   1 F= -.83869047E+03 E0= -.83845011E+03  d E =-.480713E+00
the core state eigenenergies are
   1-  1s    -48.6584

       N       E                     dE             d eps       ncg     rms          rms(c)
DAV:  16    -0.830924326549E+03    0.27809E-03   -0.16917E-03  5685   0.490E-02    0.378E-02
DAV:  17    -0.830924309137E+03    0.17413E-04   -0.35976E-04  4155   0.299E-02
   1 F= -.83092431E+03 E0= -.83068930E+03  d E =-.470016E+00
```

The transitions use 2340 bands on a 5×5×1 mesh, and are amplified 90 times. These are VASP's rows round the strongest, with the energy in eV on its own scale and ε₂ along xx, yy and zz, cut of the off-diagonal columns, which aren't used:

```
     62.496368091606      0.051779505732      0.048448545169      0.050182750794
     62.522252157910      0.048328965900      0.044110015869      0.054931479434
     62.548136224215      0.044694549909      0.043381850617      0.056744151113
     62.574020290520      0.044133596933      0.049339183326      0.067584843124
     62.599904356825      0.051200146219      0.060795505094      0.094313284821
     62.625788423130      0.062445637501      0.067998954336      0.116129456930
     62.651672489434      0.069537270143      0.066489024418      0.112090748459
     62.677556555739      0.069688358284      0.063709053538      0.089105535738
     62.703440622044      0.068188801557      0.067380301348      0.068337580563
     62.729324688349      0.069448479575      0.074961101258      0.059252670058
     62.755208754654      0.069929735552      0.076744381545      0.055544476982
     62.781092820959      0.067896553104      0.070560053081      0.053038367172
     62.806976887263      0.066795987363      0.063193183026      0.055402920693
```

In the strongest row the mean of xx, yy and zz is 0.0827, so before any further broadening σ = 62.7 eV × (0.0827/90) × 3815 Å³/(ħc = 1973.3 eV Å) = 11.1 Mb, as 1 Å² is 100 Mb. The table's scale differs from the bands' by a constant, and on theirs that row is at 10.44 eV.

With the PAW file's arbitrary constant, the hole changes the energy by (-830.689) − (-838.450) = 7.761 eV, and the lowest empty level is at 1.389 eV, with the Fermi level at 1.397. So on the scale with that constant, which isn't the photon's energy, the transitions begin at 7.753 eV. This site stands for Li1, Li6.

A hole in Li14's 1s shell, on a 4×4×1 mesh. The settings with the hole are below, and then the last cycles without it and with it.

```
ENCUT = 450
LREAL = Auto
NBANDS = 299
ISMEAR = 0
SIGMA = 0.1
METAGGA = R2SCAN
ICORELEVEL = 2
CLNT = 1
CLN = 1
CLL = 0
CLZ = 1
NELECT = 433.0

       N       E                     dE             d eps       ncg     rms          rms(c)
DAV:  51    -0.838689424412E+03    0.55506E-03   -0.86705E-04  6750   0.518E-02    0.146E-01
DAV:  52    -0.838689300474E+03    0.12394E-03   -0.32863E-04  4305   0.345E-02
   1 F= -.83868930E+03 E0= -.83844895E+03  d E =-.480693E+00
the core state eigenenergies are
   1-  1s    -49.1861

       N       E                     dE             d eps       ncg     rms          rms(c)
DAV:  14    -0.830428389216E+03    0.25461E-03   -0.20347E-03  6780   0.673E-02    0.654E-02
DAV:  15    -0.830428410058E+03   -0.20842E-04   -0.54027E-04  5745   0.362E-02
   1 F= -.83042841E+03 E0= -.83018711E+03  d E =-.482600E+00
```

The transitions use 2340 bands on a 5×5×1 mesh, and are amplified 90 times. These are VASP's rows round the strongest, with the energy in eV on its own scale and ε₂ along xx, yy and zz, cut of the off-diagonal columns, which aren't used:

```
     62.488301523751      0.071842460251      0.094606400325      0.076435831465
     62.514172123332      0.072624542983      0.083497051450      0.067656493449
     62.540042722913      0.071768238336      0.074391749069      0.054603068356
     62.565913322493      0.077583598032      0.073739910972      0.052199268029
     62.591783922074      0.090290666141      0.082224763609      0.069260574487
     62.617654521654      0.099254862732      0.092272272990      0.095971313380
     62.643525121235      0.098632600322      0.093295203426      0.113237557175
     62.669395720815      0.093672320898      0.088469839524      0.116099672129
     62.695266320396      0.086591381353      0.084736925018      0.114345433740
     62.721136919976      0.075917749911      0.077833998459      0.109080103742
     62.747007519557      0.066561520661      0.070196938071      0.095114197158
     62.772878119137      0.060955679683      0.068452018159      0.078948035034
     62.798748718718      0.053144975754      0.064579923412      0.069643301103
```

In the strongest row the mean of xx, yy and zz is 0.102, so before any further broadening σ = 62.6 eV × (0.102/90) × 3815 Å³/(ħc = 1973.3 eV Å) = 13.7 Mb, as 1 Å² is 100 Mb. The table's scale differs from the bands' by a constant, and on theirs that row is at 10.43 eV.

With the PAW file's arbitrary constant, the hole changes the energy by (-830.187) − (-838.449) = 8.262 eV, and the lowest empty level is at 1.388 eV, with the Fermi level at 1.396. So on the scale with that constant, which isn't the photon's energy, the transitions begin at 8.254 eV. This site stands for Li2, Li3, Li4, Li5, Li7, Li8, Li9, Li10, Li11, Li12, Li13, Li14, Li15, Li16, Li17, Li18, Li19, Li20.

The K edge of Ti1 gave nothing, since the electrons didn't settle.

A hole in Zr1's 1s shell, on a 4×4×1 mesh. The settings with the hole are below, and then the last cycles without it and with it.

```
ENCUT = 450
LREAL = Auto
NBANDS = 299
ISMEAR = 0
SIGMA = 0.1
METAGGA = R2SCAN
ICORELEVEL = 2
CLNT = 3
CLN = 1
CLL = 0
CLZ = 1
NELECT = 433.0

       N       E                     dE             d eps       ncg     rms          rms(c)
DAV:  27    -0.840447329885E+03    0.31719E-03   -0.74884E-04  5190   0.313E-02    0.250E-02
DAV:  28    -0.840447302974E+03    0.26912E-04   -0.18720E-04  4320   0.243E-02
   1 F= -.84044730E+03 E0= -.84020737E+03  d E =-.479865E+00
the core state eigenenergies are
 169-  1s -17905.8835  2s  -2494.1987  2p  -2228.6305  3s   -411.8314  3p   -324.0284
       3d   -179.5955

       N       E                     dE             d eps       ncg     rms          rms(c)
DAV:  17    -0.621237976687E+03   -0.40820E-03   -0.11001E-03  6810   0.531E-02    0.691E-02
DAV:  18    -0.621237973614E+03    0.30725E-05   -0.28719E-04  4605   0.309E-02
   1 F= -.62123797E+03 E0= -.62099762E+03  d E =-.480700E+00
```

The transitions use 2340 bands on a 5×5×1 mesh, and are amplified 1e+07 times. These are VASP's rows round the strongest, with the energy in eV on its own scale and ε₂ along xx, yy and zz, cut of the off-diagonal columns, which aren't used:

```
  17831.985751724187      0.054729887854      0.048321769593      0.081164202293
  17832.010769571534      0.061782481699      0.055379348465      0.080056956023
  17832.035787418881      0.059773876189      0.055867215911      0.069048644256
  17832.060805266228      0.053605680862      0.055496805441      0.068140007537
  17832.085823113572      0.050710417306      0.058225544071      0.089099527174
  17832.110840960919      0.055110535717      0.062219102957      0.118860771399
  17832.135858808266      0.062321708792      0.065035378235      0.124639910032
  17832.160876655613      0.062309540850      0.063075697704      0.095889202849
  17832.185894502960      0.052967258244      0.054395144989      0.060356310840
  17832.210912350307      0.040829392156      0.042532382404      0.039682070141
  17832.235930197654      0.030548231540      0.032193209710      0.031398878621
  17832.260948044997      0.023908544626      0.026077628642      0.030052845798
  17832.285965892344      0.022472849532      0.024366190894      0.033308241348
```

In the strongest row the mean of xx, yy and zz is 0.084, so before any further broadening σ = 17832.1 eV × (0.084/1e+07) × 3815 Å³/(ħc = 1973.3 eV Å) = 0.029 Mb, as 1 Å² is 100 Mb. The table's scale differs from the bands' by a constant, and on theirs that row is at 13.21 eV.

With the PAW file's arbitrary constant, the hole changes the energy by (-620.998) − (-840.207) = 219.210 eV, and the lowest empty level is at 1.389 eV, with the Fermi level at 1.399. So on the scale with that constant, which isn't the photon's energy, the transitions begin at 219.199 eV. This site stands for Zr1, Zr2.

## Li, a competing phase

Within 0.02 Å its space group is R-3m, and its cell of 3 atoms has these vectors in Å, which fix x, y and z: a₁ = (-3.0804, 0.0000, 0.0000); a₂ = (1.5402, -2.6677, 0.0000); a₃ = (1.5402, 0.8892, 7.6060). Each atom's number in VASP's tables for this cell (a supercell has its own), its site and its fractional coordinates are:

```
  1 Li1   0.55598 0.77799 0.33398
  2 Li1   0.44402 0.22201 0.66602
  3 Li2   0.00000 0.00000 0.00000
```

| Site | Atoms in the cell | Neighbours (within 1.2 times either atom's nearest, as they are or scaled by covalent radii, with no atom but hydrogen between; a cation among anions lists only those) |
| --- | --- | --- |
| Li1 | 2 | 12 Li at 3.08–3.10 Å |
| Li2 | 1 | 12 Li at 3.08–3.10 Å |

Its holes are made in a supercell of 27 atoms, in which a hole's images lie at least 8.9 Å away. It has no gap, so the electron stays in the cell, at the Fermi level.

A hole in Li1's 1s shell, on a 5×5×4 mesh. The settings with the hole are below, and then the last cycles without it and with it.

```
ENCUT = 450
LREAL = Auto
NBANDS = 26
ISMEAR = 0
SIGMA = 0.1
METAGGA = R2SCAN
ICORELEVEL = 2
CLNT = 1
CLN = 1
CLL = 0
CLZ = 1
NELECT = 28.0

       N       E                     dE             d eps       ncg     rms          rms(c)
DAV:   4    -0.632335594429E+02    0.45056E-04   -0.59332E-05  2385   0.412E-02    0.902E-03
DAV:   5    -0.632335674817E+02   -0.80388E-05   -0.13110E-05  1647   0.189E-02
   1 F= -.63233567E+02 E0= -.63201009E+02  d E =-.651164E-01
the core state eigenenergies are
   1-  1s    -50.2737

       N       E                     dE             d eps       ncg     rms          rms(c)
DAV:  11    -0.549822303551E+02   -0.17994E-03   -0.96858E-04  3024   0.116E-01    0.345E-02
DAV:  12    -0.549822508370E+02   -0.20482E-04   -0.16735E-04  3960   0.368E-02
   1 F= -.54982251E+02 E0= -.54947751E+02  d E =-.690000E-01
```

The transitions use 360 bands on a 6×5×5 mesh, and are amplified 100 times. These are VASP's rows round the strongest, with the energy in eV on its own scale and ε₂ along xx, yy and zz, cut of the off-diagonal columns, which aren't used:

```
     61.402919097239      0.662338532622      0.746190672054      0.505445116871
     61.416749334017      0.683388774577      0.746812166037      0.494823164365
     61.430579570794      0.698346747041      0.736998144840      0.485163462540
     61.444409807572      0.711480067686      0.720616354485      0.483232876882
     61.458240044350      0.725554571295      0.702449983097      0.492165045933
     61.472070281127      0.737972228695      0.684635798410      0.509896456429
     61.485900517905      0.742491883023      0.665223090375      0.530685125892
     61.499730754682      0.734736512226      0.640792037858      0.547611797406
     61.513560991460      0.716318759819      0.610630642053      0.554712120417
     61.527391228237      0.694329920115      0.578040819444      0.548697467754
     61.541221465015      0.677519612030      0.547513681552      0.530145929029
     61.555051701793      0.672216159790      0.520983641694      0.503583569817
     61.568881938570      0.678961948605      0.496891484716      0.476177247276
```

In the strongest row the mean of xx, yy and zz is 0.646, so before any further broadening σ = 61.5 eV × (0.646/100) × 563 Å³/(ħc = 1973.3 eV Å) = 11.3 Mb, as 1 Å² is 100 Mb. The table's scale differs from the bands' by a constant, and on theirs that row is at 9.27 eV.

With the PAW file's arbitrary constant, the hole changes the energy by (-54.948) − (-63.201) = 8.253 eV, and the lowest empty level is at 0.291 eV, with the Fermi level at 0.295. So on the scale with that constant, which isn't the photon's energy, the transitions begin at 8.249 eV. This site stands for Li1, Li2.

## Zr, a competing phase

Within 0.02 Å its space group is P63/mmc, and its cell of 2 atoms has these vectors in Å, which fix x, y and z: a₁ = (3.2416, 0.0000, 0.0000); a₂ = (-1.6208, 2.8073, 0.0000); a₃ = (0.0000, 0.0000, 5.1327). Each atom's number in VASP's tables for this cell (a supercell has its own), its site and its fractional coordinates are:

```
  1 Zr1   0.33333 0.66667 0.75000
  2 Zr1   0.66667 0.33333 0.25000
```

| Site | Atoms in the cell | Neighbours (within 1.2 times either atom's nearest, as they are or scaled by covalent radii, with no atom but hydrogen between; a cation among anions lists only those) |
| --- | --- | --- |
| Zr1 | 2 | 12 Zr at 3.18–3.24 Å |

Its holes are made in a supercell of 32 atoms, in which a hole's images lie at least 10.0 Å away. It has no gap, so the electron stays in the cell, at the Fermi level.

A hole in Zr1's 1s shell, on a 4×4×4 mesh. The settings with the hole are below, and then the last cycles without it and with it.

```
ENCUT = 450
LREAL = Auto
NBANDS = 207
ISMEAR = 0
SIGMA = 0.1
METAGGA = R2SCAN
ICORELEVEL = 2
CLNT = 1
CLN = 1
CLL = 0
CLZ = 1
NELECT = 385.0

       N       E                     dE             d eps       ncg     rms          rms(c)
DAV:   8    -0.729873301741E+03   -0.13799E-04   -0.10428E-03 10422   0.970E-02    0.242E-02
DAV:   9    -0.729873314379E+03   -0.12638E-04   -0.20395E-04  7011   0.333E-02
   1 F= -.72987331E+03 E0= -.72981334E+03  d E =-.119940E+00
the core state eigenenergies are
   1-  1s -17898.5022  2s  -2486.8549  2p  -2221.2841  3s   -404.4934  3p   -316.6908
       3d   -172.2600

       N       E                     dE             d eps       ncg     rms          rms(c)
DAV:  13    -0.510376097444E+03   -0.34461E-03   -0.62510E-04  8127   0.573E-02    0.258E-02
DAV:  14    -0.510376116113E+03   -0.18669E-04   -0.28959E-04  7299   0.227E-02
   1 F= -.51037612E+03 E0= -.51030262E+03  d E =-.146985E+00
```

The transitions use 660 bands on a 5×5×5 mesh, and are amplified 1e+07 times. These are VASP's rows round the strongest, with the energy in eV on its own scale and ε₂ along xx, yy and zz, cut of the off-diagonal columns, which aren't used:

```
  17843.168499895630      0.245274702839      0.304284023381      0.473653659355
  17843.193498694807      0.265914963361      0.331517598437      0.398594451601
  17843.218497493985      0.276971126209      0.306692745182      0.330677881016
  17843.243496293158      0.294507430434      0.284245783231      0.323819373488
  17843.268495092336      0.336728014668      0.297699862757      0.376202811912
  17843.293493891513      0.383244625481      0.326075706374      0.431510811148
  17843.318492690691      0.392169494496      0.334961742803      0.452270972550
  17843.343491489868      0.343765043775      0.317949208604      0.456406514033
  17843.368490289045      0.268288852094      0.300396618251      0.477198423611
  17843.393489088223      0.218041261301      0.301449197414      0.523012511718
  17843.418487887400      0.212517680972      0.307700203096      0.561125498380
  17843.443486686578      0.237926624249      0.309039261913      0.561348243697
  17843.468485485751      0.278103133483      0.317718096469      0.539896391088
```

In the strongest row the mean of xx, yy and zz is 0.393, so before any further broadening σ = 17843.3 eV × (0.393/1e+07) × 747 Å³/(ħc = 1973.3 eV Å) = 0.0266 Mb, as 1 Å² is 100 Mb. The table's scale differs from the bands' by a constant, and on theirs that row is at 24.40 eV.

With the PAW file's arbitrary constant, the hole changes the energy by (-510.303) − (-729.813) = 219.511 eV, and the lowest empty level is at 8.990 eV, with the Fermi level at 8.987. So on the scale with that constant, which isn't the photon's energy, the transitions begin at 219.514 eV. This site stands for Zr1.

## Ti, a competing phase

Within 0.02 Å its space group is P63/mmc, and its cell of 2 atoms has these vectors in Å, which fix x, y and z: a₁ = (2.9342, 0.0000, 0.0000); a₂ = (-1.4671, 2.5411, 0.0000); a₃ = (0.0000, 0.0000, 4.6053). Each atom's number in VASP's tables for this cell (a supercell has its own), its site and its fractional coordinates are:

```
  1 Ti1   0.33333 0.66667 0.25000
  2 Ti1   0.66667 0.33333 0.75000
```

| Site | Atoms in the cell | Neighbours (within 1.2 times either atom's nearest, as they are or scaled by covalent radii, with no atom but hydrogen between; a cation among anions lists only those) |
| --- | --- | --- |
| Ti1 | 2 | 12 Ti at 2.86–2.93 Å |

Its holes are made in a supercell of 32 atoms, in which a hole's images lie at least 9.0 Å away. It has no gap, so the electron stays in the cell, at the Fermi level.

A hole in Ti1's 1s shell, on a 5×5×4 mesh. The settings with the hole are below, and then the last cycles without it and with it.

```
ENCUT = 450
LREAL = Auto
NBANDS = 176
ISMEAR = 0
SIGMA = 0.1
NELECT = 323.0
METAGGA = R2SCAN
ICORELEVEL = 2
CLNT = 1
CLN = 1
CLL = 0
CLZ = 1

       N       E                     dE             d eps       ncg     rms          rms(c)
DAV:  17    -0.415697112893E+03    0.11143E-03   -0.85035E-04 23110   0.153E-01    0.570E-02
DAV:  18    -0.415697090968E+03    0.21925E-04   -0.20065E-04 17940   0.871E-02
   1 F= -.41569709E+03 E0= -.41563028E+03  d E =-.133625E+00
the core state eigenenergies are
   1-  1s  -4902.3104  2s   -539.5425  2p   -447.4388

       N       E                     dE             d eps       ncg     rms          rms(c)
DAV:  17    -0.524357635949E+03   -0.48062E-04   -0.57420E-04 19090   0.827E-02    0.154E-01
DAV:  18    -0.524357635806E+03    0.14297E-06   -0.18728E-04 18180   0.550E-02
   1 F= -.52435764E+03 E0= -.52428301E+03  d E =-.149253E+00
```

The transitions use 480 bands on a 5×6×5 mesh, and are amplified 900000 times. These are VASP's rows round the strongest, with the energy in eV on its own scale and ε₂ along xx, yy and zz, cut of the off-diagonal columns, which aren't used:

```
   4889.796589905736      0.470994994472      0.417289438784      0.270786873521
   4889.821863082918      0.440239379094      0.398939324892      0.310070418662
   4889.847136260099      0.402246352605      0.389022916833      0.350269906605
   4889.872409437281      0.396343073534      0.395840222436      0.360815216938
   4889.897682614463      0.441408825707      0.445091507311      0.344398691021
   4889.922955791644      0.503084213810      0.525628828736      0.327471513591
   4889.948228968826      0.525787934122      0.574905775803      0.322381746719
   4889.973502146007      0.507365161592      0.561560034557      0.321381178297
   4889.998775323190      0.485183816934      0.513757271894      0.315483440707
   4890.024048500371      0.470798960495      0.469995821797      0.295821373790
   4890.049321677553      0.457191215480      0.444702642573      0.258225458863
   4890.074594854735      0.455400410784      0.433340855177      0.214636239849
   4890.099868031916      0.479486448551      0.430903624121      0.188631559372
```

In the strongest row the mean of xx, yy and zz is 0.474, so before any further broadening σ = 4889.9 eV × (0.474/900000) × 549 Å³/(ħc = 1973.3 eV Å) = 0.0718 Mb, as 1 Å² is 100 Mb. The table's scale differs from the bands' by a constant, and on theirs that row is at 25.60 eV.

With the PAW file's arbitrary constant, the hole changes the energy by (-524.283) − (-415.630) = -108.653 eV, and the lowest empty level is at 6.124 eV, with the Fermi level at 6.122. So on the scale with that constant, which isn't the photon's energy, the transitions begin at -108.651 eV. This site stands for Ti1.

## The spectra

Each is the mean over directions and sites, broadened by a Gaussian of 0.7 eV and a Lorentzian of 0.4 eV. Energies are counted from where the reference's curve first reaches half its greatest height. Two crystals' maxima need not be the same features. So the reference's whole curve is moved, in steps of 0.01 eV up to 4 either way, and scaled, until it fits the other best by least squares, leaving out the last 4 eV. The misfit is the root mean square of what is left, as a share of the curve's own, and the shift is given only where that is under 15%. Transitions are kept up to 20 eV above the lowest empty level, or until bands run out, so an edge with weak low states ends soon after its main peak. A charged cell's images would raise a tightly bound final state by their energy and lower a free one by as much, so they aren't corrected for. The error bar is the largest of the difference between two crystals' image energies, the fit's own uncertainty, taken as half the range of shifts whose misfit is within a tenth of the best, and the spectra's step of 0.05 eV. Ti's edge in Li20Zr2Ti has no result. In F1-1 these sites' edges stand in for their element's other sites: Li1 and Li14 (of 20 sites); Zr1 (of 2 sites). Transitions were kept up to at most 20 eV above the lowest empty level, and these curves end within 1 eV of their highest point: Zr's in Li20Zr2Ti (F1). So their main peak may be missing from the maxima, and a zero that one of them sets is only at half the height that it had reached.

### Li

The curves' zero, the half height of Li's, lies at 8.79 eV on the scale with the file's constant. The cross-sections are in Mb per atom.

| Energy (eV) | Li20Zr2Ti (F1) | Li |
| --- | --- | --- |
| -4.05 | 0.0328 | 0.035 |
| -3.80 | 0.0381 | 0.0404 |
| -3.55 | 0.0444 | 0.0467 |
| -3.30 | 0.0524 | 0.0553 |
| -3.05 | 0.0642 | 0.0665 |
| -2.80 | 0.0789 | 0.0813 |
| -2.55 | 0.0969 | 0.1 |
| -2.30 | 0.121 | 0.125 |
| -2.05 | 0.156 | 0.16 |
| -1.80 | 0.213 | 0.215 |
| -1.55 | 0.318 | 0.314 |
| -1.30 | 0.526 | 0.522 |
| -1.05 | 0.935 | 0.969 |
| -0.80 | 1.64 | 1.75 |
| -0.55 | 2.6 | 2.71 |
| -0.30 | 3.45 | 3.47 |
| -0.05 | 3.82 | 3.88 |
| +0.20 | 3.79 | 4.03 |
| +0.45 | 3.65 | 4.08 |
| +0.70 | 3.53 | 4.03 |
| +0.95 | 3.36 | 3.82 |
| +1.20 | 3.14 | 3.47 |
| +1.45 | 2.9 | 3.08 |
| +1.70 | 2.67 | 2.7 |
| +1.95 | 2.56 | 2.45 |
| +2.20 | 2.76 | 2.52 |
| +2.45 | 3.38 | 3.02 |
| +2.70 | 4.17 | 3.78 |
| +2.95 | 4.61 | 4.4 |
| +3.20 | 4.51 | 4.63 |
| +3.45 | 4.17 | 4.54 |
| +3.70 | 3.93 | 4.38 |
| +3.95 | 3.85 | 4.35 |
| +4.20 | 3.85 | 4.4 |
| +4.45 | 3.87 | 4.44 |
| +4.70 | 3.91 | 4.49 |
| +4.95 | 3.97 | 4.57 |
| +5.20 | 4.08 | 4.62 |
| +5.45 | 4.28 | 4.65 |
| +5.70 | 4.57 | 4.68 |
| +5.95 | 4.86 | 4.73 |
| +6.20 | 5.06 | 4.74 |
| +6.45 | 5.15 | 4.72 |
| +6.70 | 5.21 | 4.74 |
| +6.95 | 5.38 | 4.87 |
| +7.20 | 5.71 | 5.16 |
| +7.45 | 6.15 | 5.62 |
| +7.70 | 6.71 | 6.26 |
| +7.95 | 7.38 | 7.02 |
| +8.20 | 7.96 | 7.64 |
| +8.45 | 8.09 | 7.76 |
| +8.70 | 7.59 | 7.34 |
| +8.95 | 6.69 | 6.76 |
| +9.20 | 5.8 | 6.33 |
| +9.45 | 5.2 | 6.1 |
| +9.70 | 4.87 | 5.9 |
| +9.95 | 4.7 | 5.61 |
| +10.20 | 4.59 | 5.29 |
| +10.45 | 4.5 | 5.01 |
| +10.70 | 4.43 | 4.76 |
| +10.95 | 4.36 | 4.6 |
| +11.20 | 4.24 | 4.55 |
| +11.45 | 4.08 | 4.52 |
| +11.70 | 3.9 | 4.38 |
| +11.95 | 3.7 | 4.09 |
| +12.20 | 3.46 | 3.72 |
| +12.45 | 3.21 | 3.39 |
| +12.70 | 3.03 | 3.17 |
| +12.95 | 3.02 | 3.05 |
| +13.20 | 3.15 | 2.99 |
| +13.45 | 3.31 | 3.01 |
| +13.70 | 3.45 | 3.12 |
| +13.95 | 3.58 | 3.28 |
| +14.20 | 3.7 | 3.39 |
| +14.45 | 3.77 | 3.42 |
| +14.70 | 3.72 | 3.36 |
| +14.95 | 3.52 | 3.28 |
| +15.20 | 3.29 | 3.19 |
| +15.45 | 3.13 | 3.08 |
| +15.70 | 3.02 | 2.9 |
| +15.95 | 2.89 | 2.68 |
| +16.20 | 2.68 | 2.44 |
| +16.45 | 2.43 | 2.21 |
| +16.70 | 2.22 | 2.02 |
| +16.95 | 2.06 | 1.89 |
| +17.20 | 1.95 | 1.87 |
| +17.45 | 1.89 | 1.93 |
| +17.70 | 1.87 | 2.04 |
| +17.95 |  | 2.15 |
| +18.20 |  | 2.25 |

### Zr

The curves' zero, the half height of Zr's, lies at 219.69 eV on the scale with the file's constant. The cross-sections are in Mb per atom.

| Energy (eV) | Li20Zr2Ti (F1) | Zr |
| --- | --- | --- |
| -3.50 | 0.000124 | 0.000116 |
| -3.25 | 0.000145 | 0.000133 |
| -3.00 | 0.000171 | 0.000154 |
| -2.75 | 0.000204 | 0.00018 |
| -2.50 | 0.000247 | 0.000213 |
| -2.25 | 0.000304 | 0.000256 |
| -2.00 | 0.000381 | 0.000315 |
| -1.75 | 0.000496 | 0.000398 |
| -1.50 | 0.00069 | 0.000523 |
| -1.25 | 0.00107 | 0.000732 |
| -1.00 | 0.00189 | 0.00114 |
| -0.75 | 0.00348 | 0.00203 |
| -0.50 | 0.00583 | 0.00387 |
| -0.25 | 0.00824 | 0.00682 |
| +0.00 | 0.0101 | 0.0101 |
| +0.25 | 0.0115 | 0.0126 |
| +0.50 | 0.0129 | 0.014 |
| +0.75 | 0.0134 | 0.0144 |
| +1.00 | 0.0124 | 0.0137 |
| +1.25 | 0.0102 | 0.0118 |
| +1.50 | 0.00807 | 0.00919 |
| +1.75 | 0.00675 | 0.0066 |
| +2.00 | 0.00632 | 0.00467 |
| +2.25 | 0.00647 | 0.0035 |
| +2.50 | 0.00681 | 0.00285 |
| +2.75 | 0.00712 | 0.00249 |
| +3.00 | 0.0074 | 0.00234 |
| +3.25 | 0.00761 | 0.00235 |
| +3.50 | 0.00741 | 0.00253 |
| +3.75 | 0.00677 | 0.00285 |
| +4.00 | 0.00609 | 0.00323 |
| +4.25 | 0.00567 | 0.00358 |
| +4.50 | 0.00549 | 0.00383 |
| +4.75 | 0.00543 | 0.00398 |
| +5.00 | 0.00543 | 0.00409 |
| +5.25 | 0.00545 | 0.00429 |
| +5.50 | 0.0055 | 0.00466 |
| +5.75 | 0.00562 | 0.00527 |
| +6.00 | 0.00594 | 0.00607 |
| +6.25 | 0.00644 | 0.00688 |
| +6.50 | 0.00692 | 0.00753 |
| +6.75 | 0.00717 | 0.00803 |
| +7.00 | 0.00723 | 0.00819 |
| +7.25 | 0.0074 | 0.00777 |
| +7.50 | 0.00778 | 0.00692 |
| +7.75 | 0.00809 | 0.00611 |
| +8.00 | 0.00812 | 0.00553 |
| +8.25 | 0.00796 | 0.00523 |
| +8.50 | 0.00792 | 0.00533 |
| +8.75 | 0.00817 | 0.00597 |
| +9.00 | 0.00865 | 0.0072 |
| +9.25 | 0.00917 | 0.00886 |
| +9.50 | 0.00959 | 0.0105 |
| +9.75 | 0.00985 | 0.0119 |
| +10.00 | 0.01 | 0.013 |
| +10.25 | 0.0105 | 0.0142 |
| +10.50 | 0.0115 | 0.0153 |
| +10.75 | 0.0131 | 0.0159 |
| +11.00 | 0.0149 | 0.016 |
| +11.25 | 0.0162 | 0.0159 |
| +11.50 | 0.0165 | 0.0159 |
| +11.75 | 0.0162 | 0.0159 |
| +12.00 | 0.0158 | 0.0159 |
| +12.25 | 0.0154 | 0.016 |
| +12.50 | 0.0152 | 0.0165 |
| +12.75 | 0.0148 | 0.0172 |
| +13.00 | 0.0144 | 0.0181 |
| +13.25 | 0.0144 | 0.0189 |
| +13.50 | 0.0147 | 0.0192 |
| +13.75 | 0.0152 | 0.019 |
| +14.00 | 0.0157 | 0.0187 |
| +14.25 | 0.016 | 0.0185 |
| +14.50 | 0.016 | 0.0186 |
| +14.75 | 0.0156 | 0.019 |
| +15.00 | 0.015 | 0.0193 |
| +15.25 | 0.0146 | 0.0188 |
| +15.50 | 0.0143 | 0.0172 |
| +15.75 | 0.0139 | 0.0151 |
| +16.00 | 0.0132 | 0.0133 |
| +16.25 | 0.0126 | 0.0122 |
| +16.50 | 0.0125 | 0.0118 |
| +16.75 | 0.013 | 0.0118 |
| +17.00 | 0.0139 | 0.0116 |
| +17.25 | 0.0152 | 0.011 |
| +17.50 | 0.0164 | 0.0103 |
| +17.75 | 0.0173 | 0.00956 |
| +18.00 | 0.0177 | 0.00883 |
| +18.25 | 0.0173 | 0.00815 |
| +18.50 |  | 0.00772 |

| Element | Phase | Fitted shift (eV) | The fit's uncertainty (eV) | Difference of image energies (eV) |
| --- | --- | --- | --- | --- |
| Li | Li20Zr2Ti (F1) | -0.13 | 0.12 | none |

| Element | Phase | Reference | Up to five most prominent maxima, in eV (height in Mb) | Misfit to the reference (%) | Shift that aligns them (eV) |
| --- | --- | --- | --- | --- | --- |
| Li | Li20Zr2Ti (F1) | Li | +0.0 (3.84), +3.0 (4.63), +8.4 (8.11), +14.5 (3.77) | 7.9 | -0.13 ± 0.12 |
| Li | Li | Li | +0.4 (4.08), +3.2 (4.63), +8.3 (7.78), +14.4 (3.42) | the reference |  |
| Zr | Li20Zr2Ti (F1) | Zr | +0.7 (0.0134), +3.3 (0.00761), +11.4 (0.0165), +14.3 (0.0161), +18.0 (0.0177) | 21.3 | shapes differ |
| Zr | Zr | Zr | +0.7 (0.0144), +6.9 (0.0082), +13.5 (0.0192), +15.0 (0.0193) | the reference |  |

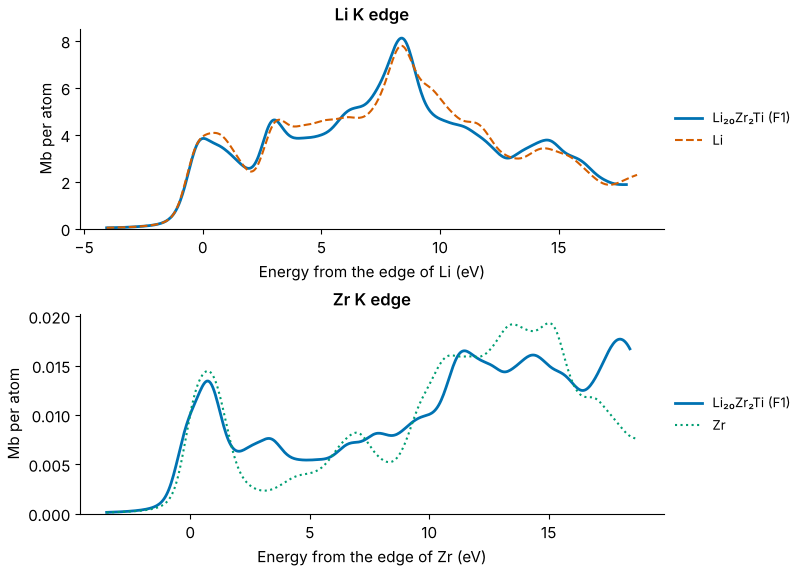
The K edges of a powder of Li20Zr2Ti (F1) and of its competing phases, with a whole core hole, in r²SCAN. Lines are broadened by a Gaussian of 0.7 eV and a Lorentzian of 0.4 eV. The hole's lifetime isn't included, and would blur a heavy element's edge much more.

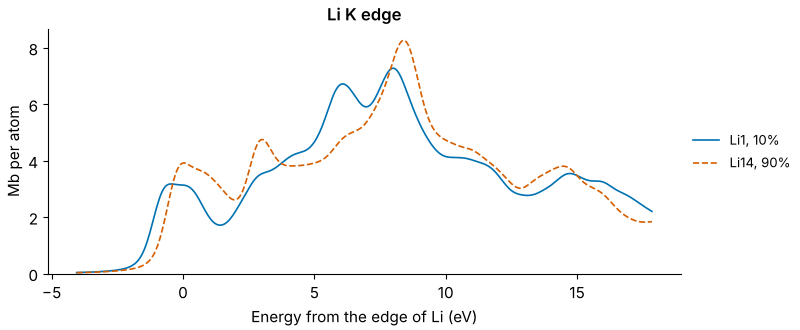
The K edges of single sites of Li20Zr2Ti (F1-1), each with the share of the element's atoms that it stands for.

## Wall times

Each is the whole time from the start to the converged result. Like runs can differ several times over from one machine to another.

```
VASP, r²SCAN, ground state, a hole in Li1's 1s and its K edge, Li20Zr2Ti (F1-1), 184 atoms, 450 eV, 4×4×1 k-points, then 2340 bands on 5×5×1: 127.8 min on 60 virtual CPU cores (AMD EPYC)
VASP, r²SCAN, ground state, a hole in Li14's 1s and its K edge, Li20Zr2Ti (F1-1), 184 atoms, 450 eV, 4×4×1 k-points, then 2340 bands on 5×5×1: 137.2 min on 60 virtual CPU cores (Intel(R) Xeon(R) Processor)
VASP, r²SCAN, ground state, a hole in Zr1's 1s and its K edge, Li20Zr2Ti (F1-1), 184 atoms, 450 eV, 4×4×1 k-points, then 2340 bands on 5×5×1: 101.8 min on 60 virtual CPU cores (AMD EPYC)
VASP, r²SCAN, ground state, a hole in Li1's 1s and its K edge, Li, 27 atoms, 450 eV, 5×5×4 k-points, then 360 bands on 6×5×5: 20.5 min on 60 virtual CPU cores (AMD EPYC)
VASP, r²SCAN, ground state, a hole in Zr1's 1s and its K edge, Zr, 32 atoms, 450 eV, 4×4×4 k-points, then 660 bands on 5×5×5: 14.8 min on 60 virtual CPU cores (Intel(R) Xeon(R) Processor)
VASP, r²SCAN, ground state, a hole in Ti1's 1s and its K edge, Ti, 32 atoms, 450 eV, 5×5×4 k-points, then 480 bands on 5×6×5: 38.2 min on 60 virtual CPU cores (AMD EPYC)
```
